# Thermoelectric transport: Sn4B6Pb5O18, polymorph S83

The bands are VASP's, in r²SCAN, with a Hubbard U where the polymorph has one.

The nominal charges in Sn4B6Pb5O18 are Sn +2, B +3, Pb +2 and O -2.

## Thermoelectric transport in Sn4B6Pb5O18 (S83)

The values are those of state S83, which stands for the polymorph. The bands, and any rates of scattering, are those of the calculation of the carriers.

### From the bands alone

The Seebeck coefficient S is the mean entropy that a carrier takes with it, over its charge. It depends on how the time between collisions changes with energy, and not on its size, so with few carriers, all of one kind, the bands nearly settle it. Rigid bands are filled to each doping. Two simple models show how much it hangs on the scattering: one time for all carriers, and a rate in proportion to the density of states, as sound waves give. σ/τ is the conductivity for each second of that one time. A mean S is tr(σS)/tr σ, in which each direction counts by its conductivity, so off-diagonal terms can put it outside the three entries shown. The second model's rate can turn the sign of S, which is that model's doing and no prediction. Where heat excites about as many carriers as the doping gives, electrons and holes cancel in S, which then hangs on the gap and on the ratio of their times.

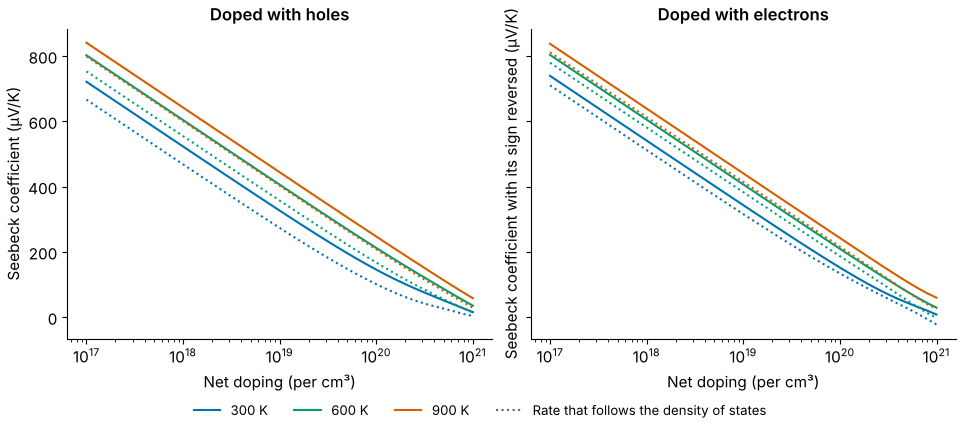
The Seebeck coefficient of Sn4B6Pb5O18 (S83) from its bands alone, for grains side by side. Solid lines give every carrier the same time between collisions, and dotted ones a rate of scattering in proportion to the density of states.

With holes, BoltzTraP2's sums give the following, with S in μV/K:

| T (K) | Net doping per cm³ | Fermi level into the band (eV) | S xx | S yy | S zz | Mean S | Mean S in the second model | σ/τ (S/(m s)) |
| --- | --- | --- | --- | --- | --- | --- | --- | --- |
| 300 | 10¹⁷ | −0.153 | +730 | +723 | +714 | +721 | +667 | 2.17×10¹⁵ |
| 300 | 3×10¹⁷ | −0.125 | +635 | +628 | +620 | +627 | +572 | 6.52×10¹⁵ |
| 300 | 10¹⁸ | −0.094 | +532 | +525 | +516 | +523 | +469 | 2.17×10¹⁶ |
| 300 | 3×10¹⁸ | −0.065 | +438 | +430 | +422 | +429 | +375 | 6.51×10¹⁶ |
| 300 | 10¹⁹ | −0.032 | +336 | +328 | +319 | +327 | +274 | 2.16×10¹⁷ |
| 300 | 3×10¹⁹ | +0.001 | +246 | +238 | +228 | +236 | +186 | 6.42×10¹⁷ |
| 300 | 10²⁰ | +0.047 | +156 | +148 | +135 | +146 | +101 | 2.06×10¹⁸ |
| 300 | 3×10²⁰ | +0.113 | +91 | +81 | +62 | +78 | +44 | 5.59×10¹⁸ |
| 300 | 10²¹ | +0.242 | +39 | −9 | +15 | +16 | +4 | 1.23×10¹⁹ |
| 600 | 10¹⁷ | −0.364 | +823 | +799 | +788 | +803 | +753 | 1.86×10¹⁵ |
| 600 | 3×10¹⁷ | −0.307 | +728 | +705 | +693 | +708 | +659 | 5.58×10¹⁵ |
| 600 | 10¹⁸ | −0.245 | +624 | +601 | +589 | +604 | +555 | 1.86×10¹⁶ |
| 600 | 3×10¹⁸ | −0.188 | +530 | +506 | +495 | +510 | +461 | 5.58×10¹⁶ |
| 600 | 10¹⁹ | −0.124 | +427 | +403 | +391 | +406 | +358 | 1.85×10¹⁷ |
| 600 | 3×10¹⁹ | −0.065 | +333 | +309 | +298 | +313 | +265 | 5.50×10¹⁷ |
| 600 | 10²⁰ | +0.008 | +234 | +208 | +197 | +212 | +168 | 1.77×10¹⁸ |
| 600 | 3×10²⁰ | +0.091 | +150 | +116 | +110 | +125 | +88 | 4.82×10¹⁸ |
| 600 | 10²¹ | +0.234 | +66 | +3 | +28 | +35 | +14 | 1.09×10¹⁹ |
| 900 | 10¹⁷ | −0.598 | +866 | +830 | +828 | +841 | +799 | 1.54×10¹⁵ |
| 900 | 3×10¹⁷ | −0.512 | +771 | +735 | +734 | +746 | +704 | 4.62×10¹⁵ |
| 900 | 10¹⁸ | −0.419 | +668 | +632 | +630 | +643 | +601 | 1.54×10¹⁶ |
| 900 | 3×10¹⁸ | −0.333 | +573 | +537 | +535 | +548 | +506 | 4.62×10¹⁶ |
| 900 | 10¹⁹ | −0.239 | +469 | +433 | +432 | +444 | +403 | 1.53×10¹⁷ |
| 900 | 3×10¹⁹ | −0.152 | +375 | +338 | +337 | +350 | +309 | 4.56×10¹⁷ |
| 900 | 10²⁰ | −0.051 | +273 | +235 | +235 | +247 | +208 | 1.47×10¹⁸ |
| 900 | 3×10²⁰ | +0.056 | +182 | +139 | +145 | +155 | +119 | 4.02×10¹⁸ |
| 900 | 10²¹ | +0.217 | +84 | +28 | +58 | +58 | +29 | 9.49×10¹⁸ |

With four different tenths of the k-points left out of the fit, the mean S at 300 K and 10¹⁹ holes per cm³ is +327.0, +327.0, +327.0 and +326.9.

With electrons, BoltzTraP2's sums give the following, with S in μV/K:

| T (K) | Net doping per cm³ | Fermi level into the band (eV) | S xx | S yy | S zz | Mean S | Mean S in the second model | σ/τ (S/(m s)) |
| --- | --- | --- | --- | --- | --- | --- | --- | --- |
| 300 | 10¹⁷ | −0.163 | −745 | −739 | −739 | −740 | −710 | 2.68×10¹⁵ |
| 300 | 3×10¹⁷ | −0.135 | −651 | −644 | −644 | −645 | −616 | 8.03×10¹⁵ |
| 300 | 10¹⁸ | −0.103 | −547 | −540 | −541 | −541 | −512 | 2.68×10¹⁶ |
| 300 | 3×10¹⁸ | −0.074 | −452 | −446 | −446 | −447 | −418 | 8.02×10¹⁶ |
| 300 | 10¹⁹ | −0.042 | −349 | −343 | −343 | −343 | −316 | 2.67×10¹⁷ |
| 300 | 3×10¹⁹ | −0.010 | −256 | −249 | −251 | −250 | −226 | 7.95×10¹⁷ |
| 300 | 10²⁰ | +0.034 | −156 | −150 | −154 | −152 | −134 | 2.59×10¹⁸ |
| 300 | 3×10²⁰ | +0.101 | −75 | −70 | −81 | −73 | −60 | 7.25×10¹⁸ |
| 300 | 10²¹ | +0.256 | −26 | +14 | −14 | −8 | +22 | 1.62×10¹⁹ |
| 600 | 10¹⁷ | −0.374 | −811 | −797 | −810 | −804 | −780 | 2.41×10¹⁵ |
| 600 | 3×10¹⁷ | −0.317 | −716 | −702 | −715 | −709 | −685 | 7.22×10¹⁵ |
| 600 | 10¹⁸ | −0.255 | −613 | −598 | −612 | −605 | −581 | 2.41×10¹⁶ |
| 600 | 3×10¹⁸ | −0.198 | −518 | −504 | −517 | −511 | −487 | 7.22×10¹⁶ |
| 600 | 10¹⁹ | −0.135 | −414 | −400 | −413 | −407 | −383 | 2.40×10¹⁷ |
| 600 | 3×10¹⁹ | −0.075 | −320 | −305 | −319 | −313 | −289 | 7.16×10¹⁷ |
| 600 | 10²⁰ | −0.002 | −218 | −201 | −217 | −210 | −187 | 2.33×10¹⁸ |
| 600 | 3×10²⁰ | +0.085 | −129 | −106 | −127 | −118 | −95 | 6.47×10¹⁸ |
| 600 | 10²¹ | +0.245 | −62 | +13 | −29 | −30 | +2 | 1.44×10¹⁹ |
| 900 | 10¹⁷ | −0.604 | −854 | −821 | −844 | −838 | −812 | 2.09×10¹⁵ |
| 900 | 3×10¹⁷ | −0.519 | −759 | −726 | −749 | −743 | −717 | 6.27×10¹⁵ |
| 900 | 10¹⁸ | −0.425 | −656 | −622 | −646 | −639 | −613 | 2.09×10¹⁶ |
| 900 | 3×10¹⁸ | −0.340 | −561 | −528 | −551 | −545 | −519 | 6.26×10¹⁶ |
| 900 | 10¹⁹ | −0.246 | −457 | −424 | −447 | −441 | −415 | 2.08×10¹⁷ |
| 900 | 3×10¹⁹ | −0.158 | −363 | −329 | −353 | −346 | −320 | 6.20×10¹⁷ |
| 900 | 10²⁰ | −0.056 | −261 | −224 | −249 | −243 | −216 | 2.01×10¹⁸ |
| 900 | 3×10²⁰ | +0.055 | −172 | −125 | −156 | −150 | −122 | 5.56×10¹⁸ |
| 900 | 10²¹ | +0.230 | −97 | −3 | −57 | −60 | −25 | 1.31×10¹⁹ |

With four different tenths of the k-points left out of the fit, the mean S at 300 K and 10¹⁹ electrons per cm³ is −343.4, −343.9, −343.9 and −343.7.

### Limits

The error bar on a Seebeck coefficient from the bands alone is its largest change when a tenth of the k-points is left out of the fit. That covers the sampling alone, and not the functional or the model. Spin–orbit coupling is left out of S83, though heavy elements make up much of a band edge in the run that relaxed the cell, so that side's mass is uncertain. No power factor is given. It would need the static permittivity and the elastic constants of this cell from DFT. The bands are taken as rigid, and as they are at 0 K. Whether the crystal can be doped so far, or survives these temperatures, isn't decided here.
